# Phonon polaritons: Mn3Sn2SO9, polymorph S1

The nominal charges in Mn3Sn2SO9 are Mn +4, Sn +4, S -2 and O -2.

The modes are from r²SCAN+rVV10 with a Hubbard U of 3.07 eV on Mn, and the response to a field from HSE06, in our DFT code. The log of the vibrations tells of the spins and the U.

Light and a polar vibration of the same frequency mix into a phonon polariton. Its wave vector is k = 2πν√ε(ν), where ε(ν) is ε∞ plus each mode's S/(ν₀² − ν²). The strengths S follow from the Born charges and the modes, and are printed in the log of the infrared spectrum.

With ε∞ of 3.777, 3.497 and 3.619 along x, y and z, and without damping, these give the following. A dash marks a negative permittivity, at which no wave travels. Only the diagonal is used, which is approximate in a crystal of this low symmetry.

| cm⁻¹ | ε xx | ε yy | ε zz | k/2π along x, y, z's fields (cm⁻¹) |
| --- | --- | --- | --- | --- |
| 15.4 | 10.86 | 10.84 | 13.00 | 51 51 56 |
| 30.4 | 10.99 | 11.14 | 13.25 | 101 101 111 |
| 45.4 | 11.23 | 11.84 | 13.77 | 152 156 168 |
| 60.4 | 11.68 | 13.80 | 15.01 | 206 224 234 |
| 75.4 | 12.62 | 207.19 | 113.99 | 268 1085 805 |
| 90.4 | 8.66 | 7.51 | 14.00 | 266 248 338 |
| 105.4 | 9.96 | 12.90 | 22.90 | 333 379 504 |
| 120.4 | 14.53 | 3.53 | 9.86 | 459 226 378 |
| 135.4 | 0.67 | 7.33 | 14.82 | 111 367 521 |
| 150.4 | 9.26 | 22.55 | 40.86 | 458 714 961 |
| 165.4 | 40.29 | 6.95 | 42.31 | 1050 436 1076 |
| 180.4 | 34.15 | 10.25 | 6.32 | 1054 578 454 |
| 195.4 | -23.02 | 16.48 | 5.41 | – 793 454 |
| 210.4 | -68.25 | 44.35 | 253.13 | – 1401 3347 |
| 225.4 | -5.51 | 0.49 | 1.97 | – 158 316 |
| 240.4 | 6.33 | 10.03 | 27.58 | 605 761 1263 |
| 255.4 | 8.41 | 4.98 | 3.46 | 741 570 475 |
| 270.4 | 20.04 | 12.52 | 14.56 | 1211 957 1032 |
| 285.4 | 7.24 | 7.43 | -0.81 | 768 778 – |
| 300.4 | 24.32 | 5.96 | 10.40 | 1481 733 969 |
| 315.4 | 27.97 | 4.24 | 11.60 | 1668 649 1074 |
| 330.4 | 8.56 | 25.16 | 31.94 | 967 1657 1867 |
| 345.4 | 18.33 | -6.27 | -87.99 | 1479 – – |
| 360.4 | 29.58 | 2.27 | -6.45 | 1960 543 – |
| 375.4 | -180.65 | 9.43 | 12.79 | – 1153 1342 |
| 390.4 | -18.09 | 9.03 | 3.14 | – 1173 692 |
| 405.4 | -7.53 | -11.08 | -5.55 | – – – |
| 420.4 | 9.80 | 191.80 | 970.71 | 1316 5822 13098 |
| 435.4 | 22.85 | -10.58 | -9.37 | 2081 – – |
| 450.4 | -5.95 | 1.37 | -2.92 | – 528 – |
| 465.4 | 1.45 | 4.19 | -0.10 | 561 953 – |
| 480.4 | -33.31 | 7.35 | 2.85 | – 1303 811 |
| 495.4 | -0.58 | 12.33 | 9.31 | – 1739 1512 |
| 510.4 | 1.48 | 14.54 | -7.79 | 622 1946 – |
| 525.4 | 1.39 | -31.33 | -2.77 | 618 – – |
| 540.4 | 7.08 | -6.60 | 2.84 | 1438 – 910 |
| 555.4 | -13.40 | -2.09 | -3.25 | – – – |
| 570.4 | -8.83 | -0.33 | -0.23 | – – – |
| 585.4 | -1.83 | 4.07 | 1.13 | – 1181 623 |
| 600.4 | 4.78 | -2.54 | 1.09 | 1312 – 626 |
| 615.4 | 0.76 | -1.13 | 2.17 | 536 – 906 |
| 630.4 | -1.25 | 0.67 | 1.47 | – 516 764 |
| 645.4 | 0.25 | -1.06 | -2.82 | 323 – – |
| 660.4 | 0.83 | 1.47 | 1.20 | 601 802 724 |
| 675.4 | 1.26 | 2.78 | 1.91 | 758 1125 933 |
| 690.4 | 1.59 | 10.35 | 2.39 | 872 2221 1067 |
| 705.4 | 1.88 | -1.26 | 2.72 | 966 – 1163 |
| 720.4 | 2.13 | 0.63 | 3.11 | 1051 572 1271 |
| 735.4 | 2.37 | 1.31 | 3.55 | 1132 842 1385 |
| 750.4 | 2.61 | 1.76 | 4.11 | 1213 996 1520 |
| 765.4 | 2.89 | 2.17 | 4.92 | 1302 1128 1699 |
| 780.4 | 3.35 | 2.69 | 6.43 | 1428 1280 1978 |
| 795.4 | -19.08 | 3.83 | 10.68 | – 1556 2599 |
| 810.4 | 2.85 | -1511.12 | -6396.11 | 1368 – – |
| 825.4 | 3.42 | 0.23 | -5.41 | 1527 394 – |
| 840.4 | 4.02 | 1.37 | -0.92 | 1685 984 – |
| 855.4 | 5.13 | 2.22 | 2.41 | 1938 1276 1329 |
| 870.4 | 10.11 | 1.43 | -1.35 | 2768 1040 – |
| 885.4 | -4.41 | 1.87 | 0.26 | – 1209 450 |
| 900.4 | 0.61 | 2.06 | 0.84 | 704 1293 827 |
| 915.4 | 1.72 | 2.21 | 1.20 | 1200 1360 1003 |
| 930.4 | 2.29 | 2.33 | 1.45 | 1407 1420 1122 |
| 945.4 | 2.71 | 2.44 | 1.65 | 1556 1477 1215 |
| 960.4 | 3.12 | 2.55 | 1.81 | 1696 1535 1293 |
| 975.4 | 3.65 | 2.69 | 1.95 | 1863 1599 1361 |
| 990.4 | 4.64 | 2.88 | 2.07 | 2134 1681 1424 |
| 1005.4 | 8.78 | 3.31 | 2.20 | 2979 1830 1490 |
| 1020.4 | -5.40 | 10.04 | 2.83 | – 3233 1715 |
| 1035.4 | 0.19 | 1.56 | 2.20 | 451 1292 1537 |
| 1050.4 | 1.25 | 2.14 | 2.31 | 1174 1538 1598 |
| 1065.4 | 1.72 | 2.35 | 2.39 | 1398 1632 1647 |
| 1080.4 | 2.00 | 2.46 | 2.45 | 1527 1695 1691 |
| 1095.4 | 2.19 | 2.54 | 2.50 | 1620 1746 1733 |
| 1110.4 | 2.33 | 2.60 | 2.55 | 1694 1790 1774 |
| 1125.4 | 2.44 | 2.65 | 2.60 | 1757 1832 1813 |
| 1140.4 | 2.53 | 2.69 | 2.64 | 1813 1871 1852 |
| 1155.4 | 2.60 | 2.73 | 2.68 | 1865 1908 1890 |
| 1170.4 | 2.67 | 2.76 | 2.71 | 1912 1944 1927 |
| 1185.4 | 2.73 | 2.79 | 2.74 | 1957 1980 1963 |
| 1200.4 | 2.78 | 2.82 | 2.77 | 2000 2014 1999 |
| 1215.4 | 2.82 | 2.84 | 2.80 | 2042 2048 2035 |
| 1230.4 | 2.86 | 2.86 | 2.83 | 2082 2082 2070 |
| 1245.4 | 2.90 | 2.88 | 2.85 | 2121 2115 2104 |
| 1260.4 | 2.93 | 2.90 | 2.88 | 2159 2148 2138 |
| 1275.4 | 2.97 | 2.92 | 2.90 | 2197 2181 2172 |
| 1290.4 | 3.00 | 2.94 | 2.92 | 2233 2213 2206 |

Where some of the whole tensor's principal values are negative and others positive the crystal is hyperbolic, and guides light on cones. These are the ranges over which the number of negative values stays the same, leaving out those narrower than 3 cm⁻¹:

| From (cm⁻¹) | To (cm⁻¹) | Signs |
| --- | --- | --- |
| 76 | 80 | one principal value negative |
| 110 | 114 | one principal value negative |
| 170 | 178 | one principal value negative |
| 182 | 185 | one principal value negative |
| 189 | 193 | one principal value negative |
| 211 | 214 | two negative |
| 214 | 222 | one principal value negative |
| 233 | 240 | one principal value negative |
| 242 | 248 | one principal value negative |
| 277 | 281 | one principal value negative |
| 283 | 287 | one principal value negative |
| 292 | 298 | one principal value negative |
| 303 | 306 | one principal value negative |
| 308 | 312 | one principal value negative |
| 319 | 323 | one principal value negative |
| 336 | 343 | one principal value negative |
| 343 | 349 | two negative |
| 352 | 371 | one principal value negative |
| 374 | 378 | one principal value negative |
| 378 | 384 | two negative |
| 388 | 399 | one principal value negative |
| 402 | 413 | two negative |
| 413 | 420 | one principal value negative |
| 423 | 428 | two negative |
| 428 | 432 | one principal value negative |
| 432 | 438 | two negative |
| 439 | 444 | all three negative |
| 444 | 462 | two negative |
| 462 | 466 | one principal value negative |
| 479 | 486 | one principal value negative |
| 487 | 496 | one principal value negative |
| 508 | 513 | one principal value negative |
| 514 | 518 | one principal value negative |
| 523 | 529 | two negative |
| 529 | 547 | one principal value negative |
| 548 | 552 | two negative |
| 552 | 558 | all three negative |
| 561 | 564 | one principal value negative |
| 566 | 587 | two negative |
| 587 | 592 | one principal value negative |
| 594 | 602 | one principal value negative |
| 602 | 608 | two negative |
| 614 | 619 | one principal value negative |
| 622 | 626 | one principal value negative |
| 626 | 635 | two negative |
| 635 | 641 | one principal value negative |
| 642 | 651 | one principal value negative |
| 694 | 713 | one principal value negative |
| 810 | 858 | one principal value negative |
| 862 | 878 | one principal value negative |
| 878 | 883 | two negative |
| 883 | 896 | one principal value negative |
| 1014 | 1022 | one principal value negative |
| 1022 | 1028 | two negative |
| 1028 | 1034 | one principal value negative |

A flat face binds a surface polariton near where ε rises through −1, and a small sphere resonates where it rises through −2. Taking each axis as if it were isotropic, and leaving out crossings that lie within 1 cm⁻¹ of a mode with strength along that axis:

| Axis | ε = −1 (cm⁻¹) | ε = −2 (cm⁻¹) |
| --- | --- | --- |
| x | 99, 135, 185, 197, 213, 277, 282, 304, 323, 384, 399, 412, 427, 460, 495, 502, 522, 590, 607, 613, 632, 797, 892, 1028 | 99, 135, 185, 197, 212, 277, 304, 323, 384, 398, 411, 427, 457, 493, 501, 521, 558, 585, 605, 628, 797, 889, 1025 |
| y | 79, 84, 111, 119, 161, 204, 221, 235, 244, 279, 297, 312, 352, 380, 410, 424, 443, 508, 560, 568, 605, 616, 645, 706, 820, 863, 1026 | 79, 83, 111, 119, 161, 204, 221, 235, 244, 279, 296, 311, 350, 380, 409, 424, 441, 508, 556, 566, 602, 614, 644, 703, 818, 862, 1025 |
| z | 77, 113, 177, 192, 214, 225, 237, 249, 280, 285, 294, 306, 337, 367, 386, 407, 460, 505, 516, 530, 593, 628, 648, 840, 872 | 77, 113, 177, 192, 225, 237, 249, 280, 285, 294, 306, 337, 365, 385, 407, 455, 505, 515, 527, 559, 627, 646, 835, 868 |

With a break of under 0.5 cm⁻¹ taken as none, the widest band in which ε is under −1 is 564.6–589.5 cm⁻¹ along x, 520.0–560.0 cm⁻¹ along y and 420.5–460.1 cm⁻¹ along z. Such a band can end within 1 cm⁻¹ of a mode, and so at a crossing that the table leaves out.

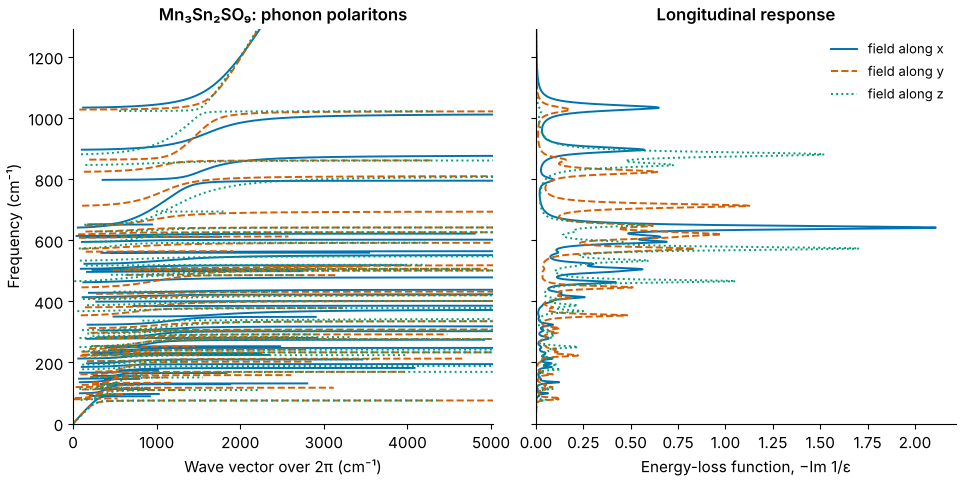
Left: the dispersion of light in polymorph S1 of Mn3Sn2SO9, without damping, for a field along each Cartesian axis. No wave travels where a curve is missing. Right: the energy-loss function with the assumed widths, which peaks at the longitudinal frequencies.

The widest ranges over which it is hyperbolic without a break, on a grid with steps of 0.22 cm⁻¹, are 810–858, 566–609 and 401–438 cm⁻¹.
